# Isotope shifts of the vibrations: KRbNb3TlO9, polymorph F2

The nominal charges in KRbNb3TlO9 are K +1, Rb +1, Nb +5, Tl +1 and O -2.

## Ordering F2-230 (P1)

It stands for 71% of the polymorph at 300 K. Its modes are its own, so what follows isn't averaged with other orderings.

The modes are from r²SCAN+rVV10, in our DFT code.

Changing an isotope changes the masses and leaves the force constants alone, so the shifts show which atoms each line belongs to. The dynamical matrix was built again from the force constants that were calculated for the vibrations at Γ, with each of the elements below in turn given another mass, and modes were paired by the overlap of their eigenvectors. A star marks a pair whose squared overlap is under 0.7, where the new mass mixes neighbouring modes and the shift means little. The masses are physical constants.

| Element | Usual mass (amu) | Substituted mass (amu) |
| --- | --- | --- |
| O | 15.999 | 17.999 |
| K | 39.098 | 40.962 |
| Rb | 85.468 | 86.909 |

| cm⁻¹ | Symmetry | O's share (%), and shift with ¹⁸O (cm⁻¹) | K's share (%), and shift with ⁴¹K (cm⁻¹) | Rb's share (%), and shift with ⁸⁷Rb (cm⁻¹) |
| --- | --- | --- | --- | --- |
| 66.3 | A | 1, -0.04 | 0, 0.00 | 0, 0.00 |
| 66.8 | A | 1, -0.05 | 0, 0.00 | 0, 0.00 |
| 67.7 | A | 1, -0.06 | 0, 0.00 | 1, 0.00 |
| 69.6 | A | 1, -0.04 | 0, 0.00 | 1, 0.00 |
| 70.7 | A | 0, -0.02 | 0, 0.00 | 0, 0.00 |
| 71.4 | A | 1, -0.03 | 0, 0.00 | 1, 0.00 |
| 71.9 | A | 1, -0.03 | 0, 0.00 | 1, 0.00 |
| 73.5 | A | 1, -0.04 | 0, -0.01 | 1, 0.00 |
| 74.1 | A | 1, -0.05 | 0, -0.01 | 1, -0.01 |
| 75.7 | A | 1, -0.07 | 0, -0.01 | 1, -0.01 |
| 77.0 | A | 1, -0.06 | 0, -0.01 | 2, -0.01 |
| 81.7 | A | 7, -0.40 | 3, -0.07 | 8, -0.05 |
| 83.4 | A | 13, -0.67 | 2, -0.05 | 9, -0.07 |
| 85.9 | A | 0, -0.02 | 1, -0.01 | 0, 0.00 |
| 90.5 | A | 7, -0.39 | 2, -0.05 | 10, -0.08 |
| 103.2 | A | 35, -2.11 | 1, -0.02 | 8, -0.08 |
| 105.9 | A | 16, -1.02 | 4, -0.10 | 35, -0.31 |
| 106.8 | A | 16, -1.05 | 6, -0.16 | 27, -0.24 |
| 110.6 | A | 15, -1.03 | 6, -0.16 | 29, -0.28 |
| 111.8 | A | 15, -1.05 | 5, -0.14 | 30, -0.29 |
| 124.1 | A | 18, -1.53 | 2, -0.07 | 23, -0.31 |
| 125.4 | A | 9, -0.68 | 7, -0.22 | 64, -0.66 |
| 126.6 | A | 10, -0.69 | 6, -0.19 | 56, -0.56 |
| 126.9 | A | 7, -0.59 | 6, -0.20 | 73, -0.77 |
| 129.3 | A | 7, -0.36* | 3, -0.11 | 68, -0.80 |
| 129.8 | A | 15, -1.68* | 2, -0.06 | 35, -0.52 |
| 130.6 | A | 10, -0.58 | 2, -0.07 | 59, -0.45 |
| 134.7 | A | 7, -0.62 | 15, -0.50 | 59, -0.66 |
| 136.2 | A | 7, -0.58 | 13, -0.45 | 61, -0.69 |
| 138.8 | A | 9, -0.79 | 10, -0.37 | 54, -0.62 |
| 139.7 | A | 8, -0.72 | 6, -0.19 | 58, -0.67 |
| 145.0 | A | 6, -0.62 | 15, -0.59 | 51, -0.63 |
| 145.7 | A | 12, -1.02 | 22, -0.80 | 60, -0.73 |
| 148.2 | A | 8, -0.73 | 11, -0.49 | 31, -0.48 |
| 149.0 | A | 8, -0.77 | 15, -0.58 | 38, -0.37 |
| 150.5 | A | 10, -0.91 | 2, -0.08 | 4, -0.04 |
| 152.1 | A | 9, -0.90 | 6, -0.28 | 7, -0.08 |
| 154.5 | A | 9, -0.92 | 5, -0.29 | 4, -0.06 |
| 156.8 | A | 10, -1.09 | 57, -2.05 | 13, -0.18 |
| 157.3 | A | 11, -1.29 | 58, -2.14 | 8, -0.09 |
| 160.1 | A | 8, -0.90 | 64, -2.32 | 11, -0.14 |
| 161.3 | A | 7, -0.85 | 70, -2.64 | 8, -0.10 |
| 162.4 | A | 8, -0.96 | 64, -2.49 | 9, -0.12 |
| 163.0 | A | 7, -0.82 | 71, -2.51 | 8, -0.11 |
| 164.6 | A | 6, -0.71 | 73, -2.73 | 6, -0.08 |
| 165.6 | A | 6, -0.78 | 70, -2.60 | 8, -0.11 |
| 166.4 | A | 5, -0.58 | 76, -2.88 | 6, -0.08 |
| 176.0 | A | 11, -0.67* | 62, -2.57 | 11, -0.16 |
| 177.3 | A | 23, -1.97* | 58, -2.35 | 11, -0.16 |
| 178.0 | A | 11, -1.52* | 66, -2.71 | 9, -0.12 |
| 180.9 | A | 72, -8.03 | 13, -0.45 | 4, -0.05 |
| 181.7 | A | 67, -8.32* | 16, -0.55 | 3, -0.04 |
| 187.1 | A | 86, -8.40* | 4, -0.15 | 1, -0.01 |
| 190.8 | A | 87, -9.73 | 4, -0.17 | 1, -0.01 |
| 191.7 | A | 90, -9.65 | 3, -0.11 | 1, -0.02 |
| 193.5 | A | 85, -9.51 | 5, -0.19 | 1, -0.02 |
| 194.5 | A | 84, -9.50 | 2, -0.09 | 0, -0.01 |
| 199.2 | A | 78, -9.11 | 6, -0.27 | 5, -0.08 |
| 201.2 | A | 76, -8.96 | 15, -0.65 | 2, -0.03 |
| 202.1 | A | 74, -8.77 | 17, -0.75 | 1, -0.02 |
| 203.8 | A | 93, -10.75 | 3, -0.13 | 1, -0.02 |
| 207.5 | A | 91, -10.91 | 4, -0.20 | 1, -0.02 |
| 209.6 | A | 75, -9.22 | 8, -0.36 | 4, -0.08 |
| 214.8 | A | 37, -4.82 | 1, -0.05 | 0, -0.01 |
| 218.0 | A | 33, -4.53 | 10, -0.50 | 2, -0.04 |
| 220.9 | A | 44, -5.77* | 4, -0.20 | 5, -0.10 |
| 221.2 | A | 44, -5.63 | 4, -0.18 | 3, -0.06 |
| 222.7 | A | 47, -6.29 | 3, -0.16 | 6, -0.10 |
| 225.2 | A | 44, -5.84 | 1, -0.07 | 3, -0.06 |
| 227.4 | A | 45, -5.77 | 14, -0.70 | 2, -0.03 |
| 230.6 | A | 38, -5.22 | 11, -0.55 | 5, -0.09 |
| 231.3 | A | 37, -5.10 | 14, -0.73 | 4, -0.07 |
| 234.9 | A | 46, -6.09 | 4, -0.20 | 2, -0.04 |
| 238.2 | A | 50, -6.62 | 2, -0.12 | 2, -0.04 |
| 250.1 | A | 53, -8.56 | 3, -0.19 | 2, -0.04 |
| 252.2 | A | 51, -8.36* | 5, -0.26 | 3, -0.07 |
| 253.3 | A | 56, -8.53* | 3, -0.19 | 3, -0.07 |
| 253.8 | A | 55, -8.72 | 5, -0.28 | 3, -0.06 |
| 255.9 | A | 38, -4.51* | 7, -0.38 | 1, -0.03 |
| 256.9 | A | 49, -8.36* | 3, -0.13 | 4, -0.08 |
| 258.4 | A | 33, -4.80 | 2, -0.13 | 1, -0.02 |
| 270.5 | A | 95, -14.85 | 0, -0.01 | 0, 0.00 |
| 275.4 | A | 84, -13.34 | 1, -0.05 | 0, -0.01 |
| 280.3 | A | 85, -13.82 | 0, -0.02 | 0, -0.01 |
| 284.5 | A | 89, -14.72 | 0, -0.01 | 0, 0.00 |
| 285.2 | A | 89, -14.44* | 0, -0.01 | 0, 0.00 |
| 286.8 | A | 87, -14.42 | 0, -0.01 | 0, 0.00 |
| 290.5 | A | 91, -14.90 | 0, 0.00 | 0, 0.00 |
| 292.2 | A | 91, -15.77 | 0, 0.00 | 0, 0.00 |
| 294.2 | A | 89, -15.90 | 0, 0.00 | 0, 0.00 |
| 294.6 | A | 62, -12.04* | 0, -0.01 | 0, 0.00 |
| 297.7 | A | 66, -12.70* | 0, -0.01 | 0, 0.00 |
| 298.3 | A | 74, -14.21* | 0, -0.01 | 0, 0.00 |
| 299.4 | A | 73, -12.92* | 0, -0.01 | 0, 0.00 |
| 302.0 | A | 78, -13.45* | 0, -0.01 | 0, -0.01 |
| 302.8 | A | 81, -14.31 | 0, -0.03 | 0, 0.00 |
| 303.8 | A | 81, -13.40* | 0, -0.01 | 0, 0.00 |
| 305.4 | A | 72, -12.27* | 0, -0.02 | 0, 0.00 |
| 306.4 | A | 81, -14.79* | 0, -0.03 | 0, -0.01 |
| 308.0 | A | 76, -12.38* | 0, -0.02 | 0, -0.01 |
| 309.2 | A | 89, -15.62 | 1, -0.04 | 0, 0.00 |
| 312.1 | A | 82, -13.08* | 0, -0.03 | 0, -0.01 |
| 313.1 | A | 90, -15.93 | 0, -0.02 | 0, 0.00 |
| 313.3 | A | 94, -17.08* | 0, -0.01 | 0, 0.00 |
| 317.2 | A | 92, -16.46* | 0, -0.01 | 0, 0.00 |
| 318.9 | A | 92, -16.09* | 0, -0.01 | 0, -0.01 |
| 320.6 | A | 96, -17.36 | 0, -0.02 | 0, -0.01 |
| 322.2 | A | 94, -17.30 | 0, 0.00 | 0, 0.00 |
| 323.7 | A | 92, -17.22 | 0, -0.01 | 0, 0.00 |
| 323.7 | A | 85, -12.26* | 0, -0.02 | 0, 0.00 |
| 325.1 | A | 91, -17.69* | 0, -0.01 | 0, 0.00 |
| 325.9 | A | 97, -17.52* | 0, -0.02 | 0, -0.01 |
| 328.3 | A | 96, -18.18 | 0, -0.01 | 0, 0.00 |
| 329.8 | A | 96, -18.08 | 0, -0.01 | 0, 0.00 |
| 331.7 | A | 93, -16.78 | 0, -0.01 | 0, 0.00 |
| 332.1 | A | 93, -17.72 | 0, -0.03 | 0, -0.01 |
| 334.1 | A | 92, -17.59 | 0, -0.01 | 1, -0.02 |
| 338.3 | A | 95, -18.27 | 0, -0.01 | 0, 0.00 |
| 339.0 | A | 82, -16.25 | 0, -0.03 | 0, -0.01 |
| 344.7 | A | 83, -16.06* | 0, -0.03 | 0, -0.01 |
| 347.4 | A | 83, -15.68* | 0, -0.02 | 0, 0.00 |
| 352.1 | A | 85, -17.12 | 0, -0.03 | 0, 0.00 |
| 357.1 | A | 60, -11.64 | 1, -0.05 | 0, -0.01 |
| 358.9 | A | 65, -12.42 | 0, -0.04 | 0, 0.00 |
| 361.6 | A | 66, -12.85 | 1, -0.06 | 0, -0.01 |
| 370.6 | A | 73, -15.51 | 1, -0.05 | 0, 0.00 |
| 390.2 | A | 98, -21.65 | 0, 0.00 | 0, 0.00 |
| 395.6 | A | 92, -20.98 | 0, -0.01 | 0, 0.00 |
| 398.1 | A | 96, -20.90 | 0, -0.01 | 0, 0.00 |
| 400.8 | A | 95, -21.73 | 0, 0.00 | 0, 0.00 |
| 403.8 | A | 97, -22.18 | 0, 0.00 | 0, 0.00 |
| 405.3 | A | 96, -22.06 | 0, 0.00 | 0, 0.00 |
| 407.9 | A | 97, -22.61 | 0, 0.00 | 0, -0.01 |
| 417.0 | A | 87, -21.37 | 0, -0.01 | 0, 0.00 |
| 418.4 | A | 91, -21.94 | 0, -0.01 | 0, 0.00 |
| 422.9 | A | 96, -23.28 | 0, -0.01 | 0, 0.00 |
| 424.4 | A | 94, -22.91 | 0, -0.02 | 0, 0.00 |
| 425.4 | A | 97, -23.59 | 0, -0.01 | 0, 0.00 |
| 428.5 | A | 82, -19.77 | 0, -0.03 | 0, 0.00 |
| 433.4 | A | 89, -21.73 | 0, -0.02 | 0, 0.00 |
| 442.2 | A | 89, -23.93* | 0, -0.01 | 0, 0.00 |
| 442.8 | A | 88, -23.67* | 0, 0.00 | 0, 0.00 |
| 444.3 | A | 78, -18.55* | 0, -0.01 | 0, 0.00 |
| 445.0 | A | 83, -17.80* | 0, -0.01 | 0, 0.00 |
| 472.4 | A | 99, -26.81 | 0, 0.00 | 0, 0.00 |
| 501.8 | A | 96, -27.52 | 0, 0.00 | 0, 0.00 |
| 504.7 | A | 96, -27.67 | 0, 0.00 | 0, 0.00 |
| 518.7 | A | 95, -28.37 | 0, 0.00 | 0, 0.00 |
| 519.5 | A | 96, -28.10 | 0, 0.00 | 0, 0.00 |
| 525.1 | A | 94, -28.11 | 0, 0.00 | 0, 0.00 |
| 532.2 | A | 91, -27.92 | 0, 0.00 | 0, 0.00 |
| 535.4 | A | 93, -28.45 | 0, 0.00 | 0, 0.00 |
| 541.1 | A | 87, -26.65 | 0, -0.01 | 0, 0.00 |
| 547.3 | A | 91, -28.65 | 0, 0.00 | 0, 0.00 |
| 548.9 | A | 87, -26.67 | 0, 0.00 | 0, 0.00 |
| 556.3 | A | 93, -29.41 | 0, 0.00 | 0, 0.00 |
| 569.1 | A | 90, -29.32 | 0, 0.00 | 0, 0.00 |
| 574.5 | A | 92, -30.10 | 0, 0.00 | 0, 0.00 |
| 587.5 | A | 85, -28.20 | 0, 0.00 | 0, 0.00 |
| 593.8 | A | 87, -29.20 | 0, -0.02 | 0, 0.00 |
| 595.1 | A | 85, -28.49 | 0, -0.01 | 0, 0.00 |
| 599.5 | A | 86, -29.16 | 0, -0.02 | 0, 0.00 |
| 606.2 | A | 96, -33.22 | 0, 0.00 | 0, 0.00 |
| 657.9 | A | 79, -29.36 | 0, 0.00 | 0, 0.00 |
| 659.4 | A | 79, -29.44 | 0, 0.00 | 0, 0.00 |
| 667.4 | A | 80, -30.13 | 0, -0.02 | 0, 0.00 |
| 772.6 | A | 95, -42.04 | 0, -0.02 | 0, 0.00 |
| 786.3 | A | 95, -42.79 | 0, -0.03 | 0, 0.00 |
| 819.4 | A | 92, -43.07 | 0, -0.01 | 0, 0.00 |
| 824.2 | A | 92, -43.13 | 0, -0.01 | 0, 0.00 |
| 841.9 | A | 96, -45.95 | 0, -0.01 | 0, 0.00 |
| 844.0 | A | 95, -45.88 | 0, -0.01 | 0, 0.00 |
| 845.6 | A | 96, -46.21 | 0, 0.00 | 0, 0.00 |
| 848.4 | A | 95, -46.22 | 0, 0.00 | 0, 0.00 |
| 859.5 | A | 96, -46.84 | 0, 0.00 | 0, 0.00 |
| 876.0 | A | 97, -48.40 | 0, 0.00 | 0, 0.00 |
| 879.3 | A | 97, -48.63 | 0, 0.00 | 0, 0.00 |

For a small change of mass, or a mode that the element dominates, and unless the mode mixes with a near one of its own symmetry, a shift is close to ω[√(1 − s(1 − m/m′)) − 1], where m and m′ are the two masses and s is the element's share of the kinetic energy. That is exact for a diatomic molecule, and for any mode to first order in the change of mass. For the mode at 879 cm⁻¹ (A) with ¹⁸O that is 879.3 × [√(1 − 0.968 × 0.1111) − 1] = -48.66 cm⁻¹, against -48.63 from the whole matrix. The shifts are harmonic, and leave out the change of volume and the disorder of a mixture of isotopes.

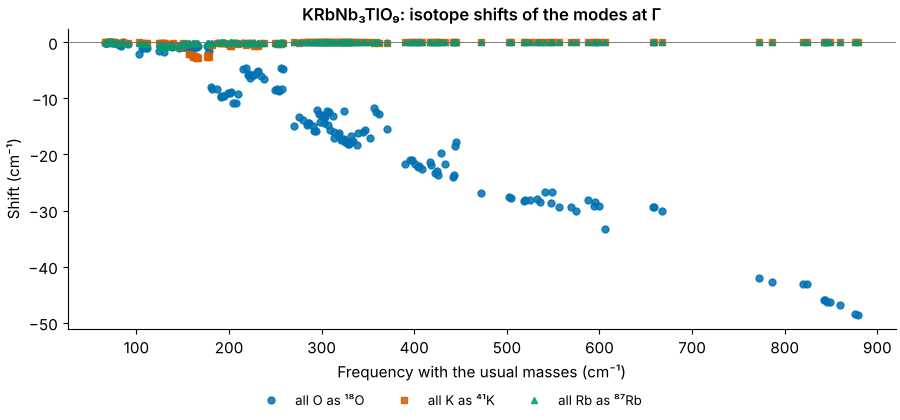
How far each real mode at Γ of ordering F2-230 (P1) moves when all atoms of one element are given another isotope's mass.

## Ordering F2-133 (P1)

It stands for 15% of the polymorph at 300 K. Its modes are its own, so what follows isn't averaged with other orderings.

The modes are from r²SCAN+rVV10, in our DFT code.

Changing an isotope changes the masses and leaves the force constants alone, so the shifts show which atoms each line belongs to. The dynamical matrix was built again from the force constants that were calculated for the vibrations at Γ, with each of the elements below in turn given another mass, and modes were paired by the overlap of their eigenvectors. A star marks a pair whose squared overlap is under 0.7, where the new mass mixes neighbouring modes and the shift means little. The masses are physical constants.

| Element | Usual mass (amu) | Substituted mass (amu) |
| --- | --- | --- |
| O | 15.999 | 17.999 |
| Rb | 85.468 | 86.909 |
| K | 39.098 | 40.962 |

| cm⁻¹ | Symmetry | O's share (%), and shift with ¹⁸O (cm⁻¹) | Rb's share (%), and shift with ⁸⁷Rb (cm⁻¹) | K's share (%), and shift with ⁴¹K (cm⁻¹) |
| --- | --- | --- | --- | --- |
| 65.7 | A | 1, -0.04 | 0, 0.00 | 0, 0.00 |
| 66.5 | A | 1, -0.05 | 0, 0.00 | 0, 0.00 |
| 67.4 | A | 1, -0.03 | 0, 0.00 | 0, 0.00 |
| 68.4 | A | 1, -0.04 | 1, 0.00 | 0, -0.01 |
| 69.4 | A | 1, -0.06 | 1, 0.00 | 0, 0.00 |
| 70.5 | A | 1, -0.03 | 1, 0.00 | 0, -0.01 |
| 71.6 | A | 1, -0.03 | 0, 0.00 | 0, 0.00 |
| 72.6 | A | 1, -0.04 | 1, 0.00 | 0, 0.00 |
| 73.8 | A | 2, -0.17 | 2, -0.01 | 1, -0.01 |
| 74.1 | A | 6, -0.27 | 1, 0.00 | 0, -0.01 |
| 74.8 | A | 2, -0.08 | 1, -0.01 | 1, -0.02 |
| 77.6 | A | 1, -0.07 | 2, -0.01 | 0, -0.01 |
| 80.1 | A | 6, -0.30 | 11, -0.08 | 1, -0.02 |
| 81.1 | A | 7, -0.39 | 9, -0.06 | 3, -0.07 |
| 82.6 | A | 16, -0.88 | 11, -0.08 | 3, -0.06 |
| 88.5 | A | 31, -1.35 | 2, -0.01 | 0, 0.00 |
| 105.3 | A | 14, -0.95 | 35, -0.31 | 2, -0.06 |
| 106.7 | A | 14, -0.97 | 35, -0.31 | 3, -0.08 |
| 115.6 | A | 18, -1.28 | 10, -0.09 | 13, -0.36 |
| 117.2 | A | 18, -1.30 | 10, -0.10 | 12, -0.36 |
| 122.1 | A | 7, -0.56 | 68, -0.69 | 6, -0.20 |
| 125.3 | A | 8, -0.65 | 74, -0.78 | 5, -0.17 |
| 125.8 | A | 8, -0.74 | 70, -0.75 | 5, -0.16 |
| 127.0 | A | 18, -1.56 | 18, -0.28 | 1, -0.03 |
| 127.5 | A | 22, -1.68 | 5, -0.06 | 1, -0.03 |
| 128.6 | A | 8, -0.52 | 68, -0.65 | 3, -0.11 |
| 132.2 | A | 5, -0.37 | 83, -0.91 | 3, -0.09 |
| 133.3 | A | 4, -0.39 | 84, -0.93 | 3, -0.10 |
| 133.6 | A | 4, -0.38 | 84, -0.94 | 2, -0.07 |
| 140.1 | A | 15, -1.28 | 54, -0.64 | 17, -0.57 |
| 142.0 | A | 5, -0.49 | 60, -0.71 | 17, -0.62 |
| 144.5 | A | 6, -0.58 | 60, -0.72 | 15, -0.56 |
| 147.2 | A | 10, -0.96 | 43, -0.54 | 14, -0.55 |
| 149.7 | A | 10, -0.97 | 5, -0.07 | 3, -0.14 |
| 150.3 | A | 9, -0.87 | 13, -0.24 | 4, -0.17 |
| 151.4 | A | 9, -0.85 | 46, -0.50 | 6, -0.29 |
| 153.3 | A | 10, -0.99 | 5, -0.07 | 9, -0.32 |
| 153.9 | A | 9, -0.98 | 7, -0.09 | 6, 0.12* |
| 154.2 | A | 10, -1.08 | 14, -0.17 | 59, -2.21 |
| 156.0 | A | 10, -1.21 | 7, -0.08 | 64, -2.69* |
| 159.3 | A | 10, -1.03 | 7, -0.10 | 57, -2.05 |
| 160.9 | A | 7, -0.79 | 4, -0.05 | 77, -2.81 |
| 163.4 | A | 8, -0.96 | 11, -0.15 | 69, -2.65 |
| 164.4 | A | 5, -0.68 | 9, -0.12 | 74, -2.79 |
| 165.2 | A | 5, -0.71 | 7, -0.10 | 78, -3.05 |
| 165.9 | A | 8, -0.80 | 10, -0.12 | 65, -2.32 |
| 168.2 | A | 4, -0.40 | 2, -0.03 | 80, -3.05 |
| 175.7 | A | 7, -0.67 | 9, -0.13 | 69, -2.74 |
| 176.7 | A | 25, -2.21 | 11, -0.15 | 53, -2.23 |
| 178.3 | A | 65, -8.09 | 3, -0.05 | 20, 0.14* |
| 179.8 | A | 29, -1.57* | 6, -0.09 | 52, -3.27* |
| 180.0 | A | 62, -7.44 | 3, -0.04 | 20, -0.51 |
| 185.5 | A | 85, -9.05 | 1, -0.01 | 3, -0.12 |
| 188.8 | A | 90, -9.54 | 1, -0.02 | 4, -0.15 |
| 193.5 | A | 83, -9.35 | 2, -0.03 | 8, -0.34 |
| 195.1 | A | 84, -9.50 | 1, -0.02 | 4, -0.15 |
| 196.1 | A | 79, -8.91 | 4, -0.06 | 11, -0.45 |
| 197.4 | A | 83, -9.51 | 1, -0.02 | 4, -0.19 |
| 199.2 | A | 80, -9.29 | 2, -0.04 | 8, -0.32 |
| 200.7 | A | 94, -10.52 | 0, 0.00 | 3, -0.14 |
| 203.1 | A | 94, -10.78 | 1, -0.02 | 2, -0.10 |
| 207.8 | A | 69, -8.73 | 3, -0.05 | 11, -0.51 |
| 208.5 | A | 69, -8.92 | 4, -0.08 | 10, -0.47 |
| 215.9 | A | 39, -5.12 | 0, 0.00 | 2, -0.10 |
| 217.0 | A | 35, -4.73 | 1, -0.02 | 6, -0.30 |
| 219.6 | A | 44, -5.82* | 5, -0.09 | 6, -0.29 |
| 220.3 | A | 46, -5.71* | 4, -0.06 | 2, -0.10 |
| 224.1 | A | 46, -6.02 | 4, -0.08 | 7, -0.35 |
| 225.4 | A | 41, -5.54 | 6, -0.12 | 1, -0.05 |
| 228.8 | A | 41, -5.53 | 2, -0.05 | 13, -0.73 |
| 229.5 | A | 40, -5.33 | 4, -0.08 | 16, -0.74 |
| 230.5 | A | 38, -5.18 | 5, -0.09 | 12, -0.54 |
| 233.4 | A | 44, -5.75 | 2, -0.03 | 5, -0.28 |
| 239.2 | A | 53, -7.08 | 1, -0.02 | 3, -0.13 |
| 249.2 | A | 55, -8.82 | 2, -0.05 | 2, -0.09 |
| 251.2 | A | 60, -9.18 | 2, -0.04 | 4, -0.22 |
| 253.6 | A | 39, -7.05* | 1, -0.02 | 6, -0.35 |
| 253.8 | A | 38, -6.40* | 3, -0.06 | 5, -0.26 |
| 256.4 | A | 56, -8.05* | 4, -0.07 | 6, -0.35 |
| 257.3 | A | 54, -7.36* | 5, -0.10 | 3, -0.17 |
| 260.6 | A | 35, -4.92* | 1, -0.01 | 4, -0.22 |
| 270.1 | A | 94, -14.79* | 0, 0.00 | 0, -0.01 |
| 277.1 | A | 84, -13.57 | 0, -0.01 | 0, -0.02 |
| 280.1 | A | 91, -14.56 | 0, -0.01 | 0, -0.03 |
| 282.6 | A | 83, -13.44 | 0, 0.00 | 0, -0.01 |
| 286.3 | A | 90, -15.31 | 0, 0.00 | 0, 0.00 |
| 287.6 | A | 90, -14.67 | 0, 0.00 | 0, 0.00 |
| 289.5 | A | 92, -15.16 | 0, 0.00 | 0, 0.00 |
| 292.8 | A | 51, -9.83* | 0, 0.00 | 0, -0.01 |
| 294.0 | A | 89, -15.68 | 0, 0.00 | 0, -0.01 |
| 294.9 | A | 82, -12.75* | 0, -0.01 | 0, -0.01 |
| 296.2 | A | 83, -15.86* | 0, 0.00 | 0, -0.01 |
| 299.3 | A | 85, -14.61* | 0, 0.00 | 0, 0.00 |
| 300.2 | A | 84, -13.63* | 0, 0.00 | 0, -0.01 |
| 301.5 | A | 63, -13.12* | 0, 0.00 | 0, -0.02 |
| 304.4 | A | 85, -15.12 | 0, -0.01 | 0, -0.01 |
| 304.5 | A | 86, -14.79* | 0, 0.00 | 0, -0.01 |
| 306.6 | A | 85, -15.02 | 0, 0.00 | 1, -0.04 |
| 308.0 | A | 73, -14.79* | 0, 0.00 | 0, -0.01 |
| 308.5 | A | 81, -11.80* | 0, -0.01 | 0, -0.01 |
| 310.2 | A | 89, -16.23* | 0, 0.00 | 0, -0.03 |
| 311.6 | A | 87, -15.68* | 0, -0.01 | 0, -0.01 |
| 312.2 | A | 73, -11.42* | 0, 0.00 | 0, -0.02 |
| 312.9 | A | 80, -15.46* | 0, -0.01 | 0, -0.03 |
| 319.8 | A | 86, -14.75* | 0, 0.00 | 0, -0.01 |
| 320.8 | A | 95, -17.66 | 0, 0.00 | 0, -0.01 |
| 321.6 | A | 95, -17.65 | 0, 0.00 | 0, -0.01 |
| 323.1 | A | 94, -16.29* | 0, 0.00 | 0, -0.02 |
| 323.3 | A | 95, -17.88* | 0, -0.01 | 0, -0.01 |
| 325.1 | A | 93, -13.75* | 0, -0.01 | 0, -0.01 |
| 325.7 | A | 92, -18.19* | 0, 0.00 | 0, -0.01 |
| 326.7 | A | 94, -17.76* | 0, 0.00 | 0, -0.01 |
| 328.7 | A | 96, -18.03 | 0, 0.00 | 0, -0.02 |
| 329.5 | A | 90, -16.27* | 0, 0.00 | 0, 0.00 |
| 330.7 | A | 96, -17.20* | 0, 0.00 | 0, 0.00 |
| 331.6 | A | 91, -16.89* | 0, -0.01 | 0, -0.01 |
| 333.6 | A | 93, -17.79 | 0, -0.01 | 0, -0.01 |
| 338.2 | A | 72, -14.94* | 0, -0.01 | 0, -0.03 |
| 341.5 | A | 95, -18.42 | 0, -0.01 | 0, -0.02 |
| 343.8 | A | 88, -15.59* | 0, 0.00 | 0, -0.02 |
| 348.0 | A | 82, -16.85 | 0, 0.00 | 0, -0.02 |
| 350.2 | A | 83, -16.59 | 0, 0.00 | 0, -0.03 |
| 352.6 | A | 79, -14.12 | 0, -0.01 | 0, -0.03 |
| 363.6 | A | 57, -11.33 | 0, 0.00 | 1, -0.07 |
| 367.3 | A | 58, -10.13* | 0, 0.00 | 1, -0.07 |
| 371.7 | A | 76, -17.85* | 0, -0.01 | 0, -0.04 |
| 386.1 | A | 96, -21.08 | 0, 0.00 | 0, -0.01 |
| 391.0 | A | 90, -19.93 | 0, 0.00 | 0, -0.01 |
| 394.6 | A | 93, -20.30 | 0, -0.01 | 0, -0.01 |
| 399.6 | A | 98, -22.32 | 0, 0.00 | 0, 0.00 |
| 402.9 | A | 97, -21.95 | 0, 0.00 | 0, 0.00 |
| 408.4 | A | 97, -22.67 | 0, -0.01 | 0, 0.00 |
| 410.3 | A | 96, -22.39 | 0, -0.01 | 0, 0.00 |
| 416.7 | A | 89, -21.70 | 0, 0.00 | 0, -0.01 |
| 418.7 | A | 89, -22.04 | 0, 0.00 | 0, -0.01 |
| 421.1 | A | 97, -23.08 | 0, 0.00 | 0, -0.01 |
| 422.1 | A | 94, -22.62 | 0, 0.00 | 0, -0.01 |
| 428.8 | A | 98, -23.93 | 0, 0.00 | 0, -0.01 |
| 431.6 | A | 89, -21.52 | 0, 0.00 | 0, -0.02 |
| 433.0 | A | 87, -21.49 | 0, 0.00 | 0, -0.03 |
| 439.3 | A | 96, -24.12 | 0, 0.00 | 0, 0.00 |
| 440.2 | A | 97, -23.93 | 0, 0.00 | 0, 0.00 |
| 442.7 | A | 71, -17.68 | 0, 0.00 | 0, -0.01 |
| 445.1 | A | 68, -16.63 | 0, 0.00 | 0, -0.01 |
| 470.3 | A | 98, -26.30 | 0, 0.00 | 0, 0.00 |
| 503.4 | A | 96, -27.59 | 0, 0.00 | 0, 0.00 |
| 507.1 | A | 96, -27.79 | 0, 0.00 | 0, 0.00 |
| 521.8 | A | 96, -28.75 | 0, 0.00 | 0, 0.00 |
| 526.3 | A | 91, -27.47 | 0, 0.00 | 0, 0.00 |
| 529.0 | A | 94, -28.51 | 0, 0.00 | 0, 0.00 |
| 532.3 | A | 93, -28.17 | 0, 0.00 | 0, 0.00 |
| 534.3 | A | 94, -28.63 | 0, 0.00 | 0, 0.00 |
| 536.3 | A | 88, -26.31 | 0, 0.00 | 0, -0.01 |
| 547.0 | A | 87, -27.15 | 0, 0.00 | 0, 0.00 |
| 554.1 | A | 93, -29.27 | 0, 0.00 | 0, 0.00 |
| 555.4 | A | 92, -28.83 | 0, 0.00 | 0, 0.00 |
| 569.7 | A | 91, -29.50 | 0, 0.00 | 0, 0.00 |
| 577.8 | A | 91, -30.22 | 0, 0.00 | 0, 0.00 |
| 582.5 | A | 85, -28.06 | 0, 0.00 | 0, 0.00 |
| 589.7 | A | 87, -29.19 | 0, 0.00 | 0, -0.01 |
| 595.3 | A | 84, -28.50 | 0, 0.00 | 0, -0.02 |
| 600.8 | A | 88, -30.04 | 0, 0.00 | 0, -0.02 |
| 609.1 | A | 95, -32.61 | 0, 0.00 | 0, -0.01 |
| 659.0 | A | 79, -29.35 | 0, 0.00 | 0, -0.01 |
| 660.0 | A | 79, -29.52 | 0, 0.00 | 0, 0.00 |
| 670.3 | A | 80, -30.20 | 0, 0.00 | 0, -0.02 |
| 765.2 | A | 96, -41.74 | 0, 0.00 | 0, -0.01 |
| 792.1 | A | 96, -43.17 | 0, 0.00 | 0, -0.04 |
| 821.2 | A | 92, -43.05 | 0, 0.00 | 0, -0.01 |
| 823.0 | A | 92, -43.15 | 0, 0.00 | 0, -0.01 |
| 840.7 | A | 95, -45.76 | 0, 0.00 | 0, -0.01 |
| 841.7 | A | 95, -45.78 | 0, 0.00 | 0, -0.01 |
| 848.4 | A | 96, -46.29 | 0, 0.00 | 0, 0.00 |
| 850.7 | A | 96, -46.39 | 0, 0.00 | 0, 0.00 |
| 859.6 | A | 95, -46.82 | 0, 0.00 | 0, 0.00 |
| 874.2 | A | 97, -48.26 | 0, 0.00 | 0, 0.00 |
| 881.6 | A | 97, -48.75 | 0, 0.00 | 0, 0.00 |

For a small change of mass, or a mode that the element dominates, and unless the mode mixes with a near one of its own symmetry, a shift is close to ω[√(1 − s(1 − m/m′)) − 1], where m and m′ are the two masses and s is the element's share of the kinetic energy. That is exact for a diatomic molecule, and for any mode to first order in the change of mass. For the mode at 882 cm⁻¹ (A) with ¹⁸O that is 881.6 × [√(1 − 0.968 × 0.1111) − 1] = -48.78 cm⁻¹, against -48.75 from the whole matrix. The shifts are harmonic, and leave out the change of volume and the disorder of a mixture of isotopes.

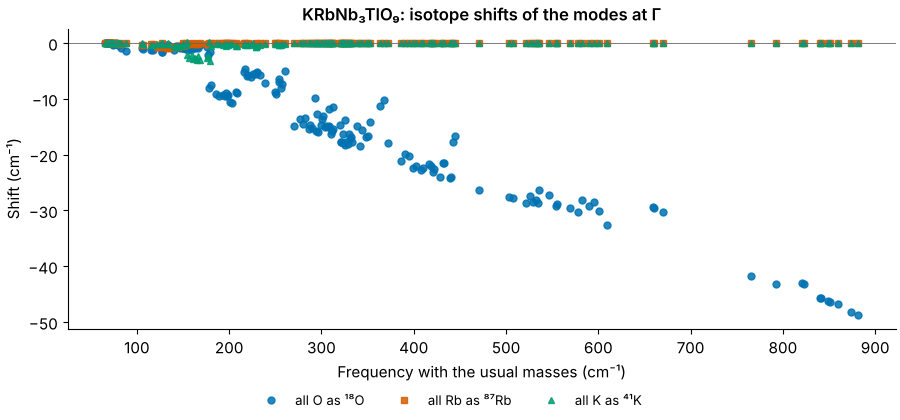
How far each real mode at Γ of ordering F2-133 (P1) moves when all atoms of one element are given another isotope's mass.

## Ordering F2-36 (C2)

It stands for 13% of the polymorph at 300 K. Its modes are its own, so what follows isn't averaged with other orderings.

The modes are from r²SCAN+rVV10, in our DFT code. The mode at 5i cm⁻¹ (B) can't be told from zero, as the noise in the force constants is worth up to 6 cm⁻¹ there. Such modes are left out below.

Changing an isotope changes the masses and leaves the force constants alone, so the shifts show which atoms each line belongs to. The dynamical matrix was built again from the force constants that were calculated for the vibrations at Γ, with each of the elements below in turn given another mass, and modes were paired by the overlap of their eigenvectors. A star marks a pair whose squared overlap is under 0.7, where the new mass mixes neighbouring modes and the shift means little. The masses are physical constants.

| Element | Usual mass (amu) | Substituted mass (amu) |
| --- | --- | --- |
| O | 15.999 | 17.999 |
| Rb | 85.468 | 86.909 |
| K | 39.098 | 40.962 |

| cm⁻¹ | Symmetry | O's share (%), and shift with ¹⁸O (cm⁻¹) | Rb's share (%), and shift with ⁸⁷Rb (cm⁻¹) | K's share (%), and shift with ⁴¹K (cm⁻¹) |
| --- | --- | --- | --- | --- |
| 47.5 | B | 12, -0.34 | 0, 0.00 | 0, 0.00 |
| 51.9 | A | 2, -0.06 | 0, 0.00 | 0, 0.00 |
| 64.8 | B | 3, -0.11 | 0, 0.00 | 0, -0.01 |
| 66.1 | B | 7, -0.27 | 0, 0.00 | 0, 0.00 |
| 67.7 | A | 1, -0.05 | 0, 0.00 | 0, 0.00 |
| 68.4 | A | 1, -0.04 | 0, 0.00 | 0, 0.00 |
| 69.2 | A | 1, -0.03 | 0, 0.00 | 0, 0.00 |
| 69.7 | B | 1, -0.06 | 1, 0.00 | 0, 0.00 |
| 73.2 | B | 1, -0.05 | 1, 0.00 | 1, -0.01 |
| 73.3 | A | 1, -0.04 | 0, 0.00 | 1, -0.02 |
| 74.0 | A | 1, -0.04 | 0, 0.00 | 1, -0.01 |
| 74.7 | B | 1, -0.04 | 1, -0.01 | 1, -0.01 |
| 85.9 | B | 6, -0.34 | 8, -0.06 | 3, -0.05 |
| 87.6 | B | 8, -0.38 | 8, -0.06 | 2, -0.05 |
| 87.7 | A | 6, -0.32 | 8, -0.06 | 3, -0.06 |
| 105.2 | B | 13, -0.89 | 44, -0.39 | 3, -0.07 |
| 108.3 | A | 14, -0.93 | 39, -0.36 | 2, -0.04 |
| 109.2 | B | 16, -1.09 | 21, -0.20 | 9, -0.25 |
| 110.4 | A | 16, -1.09 | 23, -0.22 | 9, -0.26 |
| 120.5 | B | 7, -0.58 | 79, -0.80 | 1, -0.02 |
| 125.7 | B | 10, -0.90 | 60, -0.64 | 11, -0.33 |
| 126.4 | A | 12, -1.28 | 45, -0.57 | 3, -0.08 |
| 127.2 | B | 21, -1.63 | 10, -0.13 | 1, -0.03 |
| 128.2 | A | 15, -0.93 | 40, -0.33 | 1, -0.03 |
| 129.1 | B | 6, -0.42 | 76, -0.78 | 5, -0.17 |
| 131.4 | A | 8, -0.69 | 70, -0.78 | 10, -0.33 |
| 133.7 | B | 9, -0.78 | 52, -0.58 | 11, -0.38 |
| 134.6 | A | 5, -0.43 | 72, -0.80 | 11, -0.36 |
| 142.1 | B | 7, -0.74 | 44, -0.55 | 31, -1.18 |
| 143.0 | B | 7, -0.60 | 73, -0.86 | 14, -0.50 |
| 143.4 | A | 5, -0.53 | 64, -0.77 | 13, -0.52 |
| 145.7 | B | 8, -0.66 | 58, -0.67 | 10, -0.35 |
| 147.5 | A | 9, -0.85 | 39, -0.50 | 9, -0.38 |
| 149.6 | A | 11, -1.04 | 8, -0.09 | 3, -0.13 |
| 150.4 | A | 10, -0.94 | 6, -0.07 | 8, -0.35 |
| 152.1 | B | 13, -1.43 | 31, -0.39 | 25, -0.85 |
| 154.3 | B | 11, -1.05 | 4, -0.05 | 8, -0.35 |
| 156.3 | B | 10, -0.96 | 6, -0.07 | 4, -0.21 |
| 158.2 | A | 10, -1.11 | 8, -0.11 | 55, -1.98 |
| 159.8 | A | 7, -0.99 | 3, -0.04 | 79, -2.96 |
| 160.2 | A | 7, -0.63 | 13, -0.15 | 63, -2.28 |
| 161.4 | B | 5, -0.64 | 9, -0.12 | 73, -2.60 |
| 164.5 | B | 5, -0.61 | 4, -0.05 | 83, -3.16 |
| 165.1 | A | 6, -0.79 | 9, -0.11 | 77, -2.96 |
| 167.8 | A | 4, -0.51 | 2, -0.02 | 79, -3.02 |
| 168.2 | B | 5, -0.56 | 3, -0.04 | 77, -2.92 |
| 175.9 | B | 10, -0.72 | 7, -0.11 | 69, -2.79 |
| 177.0 | B | 26, -2.21* | 15, -0.22 | 48, -2.03 |
| 177.3 | A | 9, -1.15 | 10, -0.14 | 65, -2.66 |
| 179.0 | B | 68, -8.29* | 7, -0.09 | 15, -0.48 |
| 180.1 | A | 71, -7.68 | 1, -0.02 | 12, -0.44 |
| 186.5 | B | 84, -8.93 | 2, -0.02 | 1, -0.04 |
| 190.0 | B | 83, -8.86 | 1, -0.02 | 6, -0.25 |
| 190.5 | A | 92, -9.87 | 0, -0.01 | 4, -0.16 |
| 191.8 | A | 92, -9.93 | 0, 0.00 | 3, -0.10 |
| 194.1 | B | 89, -9.94 | 2, -0.03 | 5, -0.21 |
| 196.4 | B | 87, -9.77 | 1, -0.01 | 2, -0.09 |
| 196.6 | A | 79, -8.90 | 3, -0.05 | 10, -0.43 |
| 199.8 | A | 88, -10.18 | 0, -0.01 | 0, -0.01 |
| 201.6 | B | 82, -9.62 | 5, -0.08 | 8, -0.33 |
| 207.3 | A | 67, -8.42 | 2, -0.03 | 15, -0.71 |
| 207.9 | B | 75, -9.57 | 6, -0.10 | 5, -0.24 |
| 215.0 | B | 40, -5.08 | 1, -0.01 | 2, -0.09 |
| 215.3 | A | 37, -4.85 | 0, 0.00 | 2, -0.09 |
| 218.0 | B | 42, -5.11 | 6, -0.11 | 10, -0.47 |
| 221.4 | A | 46, -6.11 | 1, -0.02 | 9, -0.45 |
| 223.2 | B | 40, -5.37 | 6, -0.12 | 3, -0.15 |
| 224.2 | A | 52, -6.77 | 2, -0.04 | 3, -0.18 |
| 228.6 | B | 36, -4.97 | 6, -0.10 | 12, -0.62 |
| 229.4 | A | 39, -5.24 | 2, -0.04 | 14, -0.67 |
| 230.6 | B | 39, -5.25 | 8, -0.15 | 9, -0.42 |
| 232.3 | A | 44, -5.73 | 1, -0.02 | 5, -0.27 |
| 237.5 | B | 53, -6.99 | 1, -0.02 | 3, -0.18 |
| 251.1 | A | 47, -8.38 | 5, -0.10 | 2, -0.11 |
| 251.3 | B | 63, -9.62 | 3, -0.06 | 3, -0.14 |
| 253.3 | B | 61, -9.47 | 2, -0.04 | 7, -0.39 |
| 254.3 | A | 59, -8.24* | 3, -0.06 | 4, -0.21 |
| 255.4 | B | 27, -4.05 | 1, -0.02 | 2, -0.13 |
| 257.5 | A | 58, -8.93 | 1, -0.03 | 7, -0.42 |
| 260.4 | A | 30, -4.54 | 1, -0.03 | 3, -0.14 |
| 271.3 | B | 94, -14.70 | 0, 0.00 | 0, -0.01 |
| 278.7 | B | 88, -14.07 | 1, -0.02 | 1, -0.04 |
| 281.4 | A | 88, -14.33 | 1, -0.02 | 0, -0.01 |
| 284.4 | B | 80, -12.71 | 0, 0.00 | 0, 0.00 |
| 287.6 | A | 95, -15.86 | 0, 0.00 | 0, 0.00 |
| 289.6 | B | 85, -13.00* | 0, 0.00 | 0, -0.01 |
| 290.0 | A | 88, -14.63 | 0, 0.00 | 0, -0.01 |
| 290.4 | B | 92, -16.28* | 0, 0.00 | 0, -0.01 |
| 291.6 | A | 85, -14.12 | 0, 0.00 | 0, -0.01 |
| 294.1 | A | 93, -15.40 | 0, 0.00 | 0, -0.01 |
| 297.5 | A | 50, -11.98* | 0, 0.00 | 0, -0.01 |
| 299.7 | A | 86, -14.87 | 0, 0.00 | 0, -0.01 |
| 300.9 | A | 78, -12.91 | 0, 0.00 | 0, 0.00 |
| 303.3 | B | 85, -14.85 | 0, -0.01 | 0, 0.00 |
| 304.5 | B | 83, -14.79 | 0, -0.01 | 0, -0.01 |
| 304.7 | B | 47, -11.99* | 0, 0.00 | 0, -0.01 |
| 307.2 | B | 90, -15.97 | 0, 0.00 | 0, -0.01 |
| 307.7 | A | 57, -5.17* | 0, 0.00 | 0, -0.02 |
| 309.3 | A | 88, -15.95 | 0, 0.00 | 1, -0.04 |
| 310.0 | B | 93, -16.51 | 0, 0.00 | 0, -0.02 |
| 310.7 | B | 74, -11.98* | 0, 0.00 | 0, -0.01 |
| 311.2 | A | 82, -15.75* | 0, -0.01 | 0, -0.03 |
| 313.8 | A | 96, -17.06 | 0, 0.00 | 0, -0.02 |
| 319.5 | B | 95, -17.39 | 0, -0.01 | 0, -0.02 |
| 321.1 | A | 91, -16.36 | 0, -0.01 | 0, -0.01 |
| 321.1 | B | 91, -16.65 | 0, 0.00 | 0, -0.01 |
| 323.2 | B | 96, -17.50 | 0, 0.00 | 0, -0.02 |
| 324.6 | B | 95, -17.68 | 0, -0.01 | 0, -0.01 |
| 325.2 | B | 76, -8.95* | 0, 0.00 | 0, 0.00 |
| 325.2 | A | 98, -18.18 | 0, -0.01 | 0, -0.01 |
| 326.5 | A | 93, -17.45 | 0, 0.00 | 0, -0.01 |
| 327.3 | A | 96, -17.76 | 0, -0.01 | 0, -0.01 |
| 328.3 | B | 91, -18.55* | 0, 0.00 | 0, -0.02 |
| 329.6 | B | 93, -17.64 | 0, -0.01 | 0, -0.02 |
| 330.1 | A | 95, -17.98 | 0, -0.01 | 0, -0.01 |
| 333.6 | A | 92, -17.53 | 0, 0.00 | 0, 0.00 |
| 338.9 | A | 93, -17.85 | 0, 0.00 | 0, -0.03 |
| 341.4 | A | 91, -17.82 | 0, -0.01 | 0, -0.01 |
| 350.0 | B | 93, -18.42 | 0, 0.00 | 0, -0.01 |
| 353.4 | B | 86, -17.69 | 0, 0.00 | 0, -0.02 |
| 356.9 | A | 63, -11.76 | 0, 0.00 | 0, -0.02 |
| 357.8 | B | 66, -12.42 | 0, 0.00 | 0, -0.03 |
| 363.4 | B | 56, -11.36 | 0, -0.01 | 1, -0.08 |
| 363.9 | A | 58, -11.73 | 0, 0.00 | 1, -0.07 |
| 373.5 | A | 71, -15.09 | 0, 0.00 | 1, -0.07 |
| 374.9 | B | 98, -20.88 | 0, 0.00 | 0, 0.00 |
| 389.7 | B | 98, -21.74 | 0, -0.01 | 0, 0.00 |
| 397.0 | B | 98, -22.32 | 0, -0.01 | 0, -0.01 |
| 397.8 | A | 94, -21.04 | 0, -0.01 | 0, 0.00 |
| 400.7 | A | 94, -20.90 | 0, 0.00 | 0, -0.01 |
| 405.9 | B | 95, -21.70 | 0, 0.00 | 0, -0.01 |
| 407.0 | A | 98, -22.74 | 0, 0.00 | 0, 0.00 |
| 417.4 | B | 92, -22.51 | 0, 0.00 | 0, -0.01 |
| 419.5 | A | 88, -21.92 | 0, 0.00 | 0, -0.01 |
| 421.4 | B | 97, -23.48 | 0, 0.00 | 0, -0.01 |
| 423.4 | A | 98, -23.66 | 0, 0.00 | 0, -0.01 |
| 425.1 | A | 97, -23.45 | 0, 0.00 | 0, -0.01 |
| 429.9 | B | 82, -19.64 | 0, -0.01 | 0, -0.03 |
| 432.4 | A | 87, -20.75 | 0, 0.00 | 0, -0.03 |
| 435.4 | A | 99, -24.72 | 0, 0.00 | 0, 0.00 |
| 436.3 | B | 99, -24.76 | 0, 0.00 | 0, 0.00 |
| 444.2 | A | 68, -16.70 | 0, 0.00 | 0, -0.01 |
| 446.1 | B | 67, -16.81 | 0, 0.00 | 0, -0.01 |
| 468.5 | B | 99, -26.30 | 0, 0.00 | 0, 0.00 |
| 506.4 | A | 96, -27.68 | 0, 0.00 | 0, 0.00 |
| 508.5 | B | 96, -27.82 | 0, 0.00 | 0, 0.00 |
| 523.2 | B | 97, -28.87 | 0, 0.00 | 0, 0.00 |
| 523.9 | B | 87, -25.99 | 0, 0.00 | 0, 0.00 |
| 530.4 | A | 94, -28.42 | 0, 0.00 | 0, 0.00 |
| 531.7 | A | 92, -27.83 | 0, 0.00 | 0, 0.00 |
| 535.4 | B | 94, -28.78 | 0, 0.00 | 0, 0.00 |
| 536.6 | B | 92, -27.86 | 0, 0.00 | 0, -0.01 |
| 543.8 | A | 88, -27.07 | 0, 0.00 | 0, 0.00 |
| 555.7 | A | 93, -29.43 | 0, 0.00 | 0, 0.00 |
| 556.4 | B | 93, -29.53 | 0, 0.00 | 0, 0.00 |
| 572.2 | B | 91, -29.70 | 0, 0.00 | 0, 0.00 |
| 574.8 | A | 90, -29.61 | 0, 0.00 | 0, 0.00 |
| 577.4 | A | 85, -27.80 | 0, 0.00 | 0, -0.01 |
| 589.3 | B | 88, -29.36 | 0, 0.00 | 0, -0.01 |
| 595.1 | B | 84, -28.32 | 0, 0.00 | 0, -0.02 |
| 598.1 | A | 89, -30.30 | 0, 0.00 | 0, -0.02 |
| 609.9 | A | 96, -33.29 | 0, 0.00 | 0, 0.00 |
| 662.1 | A | 79, -29.48 | 0, 0.00 | 0, -0.01 |
| 662.2 | B | 79, -29.57 | 0, 0.00 | 0, 0.00 |
| 671.8 | B | 80, -30.28 | 0, 0.00 | 0, -0.02 |
| 763.7 | B | 96, -41.80 | 0, 0.00 | 0, -0.01 |
| 789.1 | A | 96, -43.18 | 0, 0.00 | 0, -0.04 |
| 822.9 | B | 92, -43.06 | 0, 0.00 | 0, -0.01 |
| 823.1 | A | 92, -43.06 | 0, 0.00 | 0, -0.01 |
| 840.7 | A | 95, -45.76 | 0, 0.00 | 0, -0.01 |
| 842.3 | B | 95, -45.76 | 0, 0.00 | 0, -0.01 |
| 848.4 | A | 96, -46.32 | 0, 0.00 | 0, 0.00 |
| 849.4 | B | 96, -46.30 | 0, 0.00 | 0, 0.00 |
| 859.9 | A | 95, -46.79 | 0, 0.00 | 0, 0.00 |
| 874.7 | B | 97, -48.26 | 0, 0.00 | 0, 0.00 |
| 880.9 | A | 97, -48.70 | 0, 0.00 | 0, 0.00 |

For a small change of mass, or a mode that the element dominates, and unless the mode mixes with a near one of its own symmetry, a shift is close to ω[√(1 − s(1 − m/m′)) − 1], where m and m′ are the two masses and s is the element's share of the kinetic energy. That is exact for a diatomic molecule, and for any mode to first order in the change of mass. For the mode at 881 cm⁻¹ (A) with ¹⁸O that is 880.9 × [√(1 − 0.968 × 0.1111) − 1] = -48.73 cm⁻¹, against -48.70 from the whole matrix. The shifts are harmonic, and leave out the change of volume and the disorder of a mixture of isotopes.

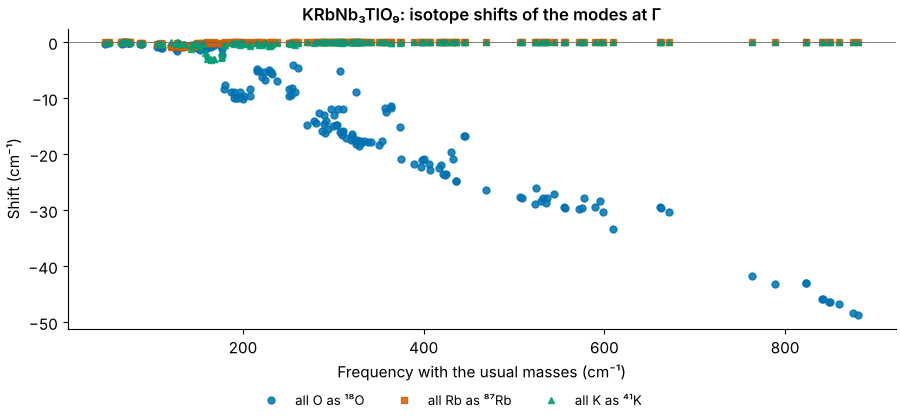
How far each real mode at Γ of ordering F2-36 (C2) moves when all atoms of one element are given another isotope's mass.
